# Powder patterns and thermal motion: Eu3Nb4CrO16, polymorph S1

DFT here is VASP in r²SCAN+rVV10.

The nominal charges in Eu3Nb4CrO16 are Eu +3, Nb +5, Cr +3 and O -2.

The phonons here are calculated in the learned interatomic potential that was used for the structure search.

A powder pattern is how a laboratory would recognise the phase. The lines' places follow from the cell by Bragg's law, λ = 2d sin θ, and their strengths from the structure factor F = Σ f·exp(−2π² g·U·g)·exp(2πi g·r), summed over the atoms. Here g is the reciprocal vector of length 1/d, r an atom's place, U its tensor of mean square displacements, and f its scattering strength. For X-rays f starts at the atomic number and falls with sin θ/λ, and for neutrons it's a fixed length, which doesn't grow with the atomic number. Both come from standard tables for neutral, natural atoms. The wavelength is set to λ = 1.5406 Å (copper Kα₁) throughout.

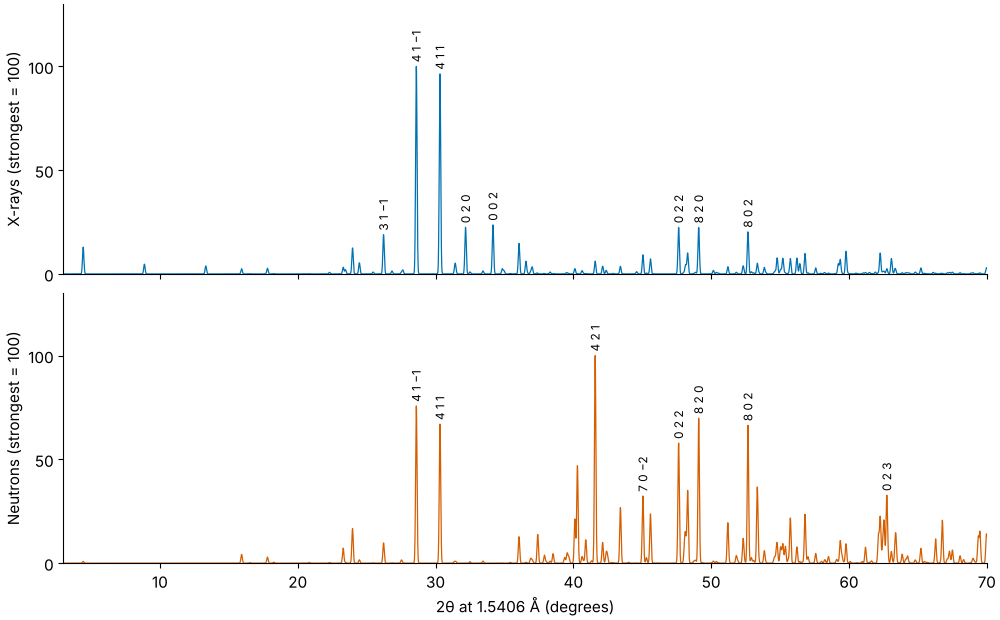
The calculated powder pattern of S1, for X-rays (top) and neutrons (bottom). Lines are given a full width of 0.12°, and some strong peaks are labelled, in the conventional cell of S1, by the reflection that adds the most at their top.

## Polymorph S1

The static cell, in P2/c, is the learned potential's, since the DFT run took no relaxation step. It has a = 19.933, b = 5.539 and c = 5.246 Å, with α = 90.0°, β = 94.7° and γ = 90.0°. The thermal strain comes from the learned potential's phonons in twelve strained cells. To first order it is the elastic compliance times Σ E·γ/V, where E is a mode's energy with its zero-point part, γ its Grüneisen tensor and V the volume. At 300 K that gives 0.23%, 0.37% and 0.30% along a, b and c. The cell then has a = 19.978, b = 5.559 and c = 5.262 Å, with α = 90.0°, β = 94.6° and γ = 90.0°, which is 0.9% larger in volume. The fractional coordinates are left as in the static cell.

### Thermal motion

An atom of mass m has U = Σ E·e·e*/(m·ω²), averaged over the mesh's wave vectors and summed over the branches, where E is a mode's energy with its zero-point part and e the atom's part of its eigenvector. These come from the learned potential's harmonic phonons, on a mesh of 12×10×2. A finite mesh misses a little of the longest waves' motion. At 300 K the distinct sites have the following, in Å², with B = 8π²U for the mean.

| Element and Wyckoff letter | x | y | z | Least U | Middle | Greatest | Mean U | B |
| --- | --- | --- | --- | --- | --- | --- | --- | --- |
| O g | 0.6893 | 0.9395 | 0.9939 | 0.0039 | 0.0052 | 0.0072 | 0.0054 | 0.43 |
| O g | 0.5699 | 0.0605 | 0.9835 | 0.0039 | 0.0052 | 0.0072 | 0.0055 | 0.43 |
| O g | 0.5663 | 0.4134 | 0.5968 | 0.0041 | 0.0055 | 0.0098 | 0.0065 | 0.51 |
| O g | 0.6928 | 0.5863 | 0.3809 | 0.0041 | 0.0054 | 0.0096 | 0.0064 | 0.50 |
| O g | 0.1721 | 0.9383 | 0.0456 | 0.0037 | 0.0044 | 0.0066 | 0.0049 | 0.39 |
| O g | 0.0636 | 0.1268 | 0.1135 | 0.0036 | 0.0047 | 0.0080 | 0.0054 | 0.43 |
| O g | 0.0515 | 0.3797 | 0.5935 | 0.0034 | 0.0048 | 0.0075 | 0.0052 | 0.41 |
| O g | 0.1757 | 0.5914 | 0.4144 | 0.0041 | 0.0055 | 0.0087 | 0.0061 | 0.48 |
| Cr e | 0.0000 | 0.6452 | 0.7500 | 0.0030 | 0.0032 | 0.0033 | 0.0031 | 0.25 |
| Nb g | 0.3705 | 0.8033 | 0.2613 | 0.0027 | 0.0033 | 0.0036 | 0.0032 | 0.25 |
| Nb g | 0.8880 | 0.8162 | 0.1954 | 0.0027 | 0.0032 | 0.0037 | 0.0032 | 0.25 |
| Eu f | 0.5000 | 0.7406 | 0.7500 | 0.0036 | 0.0037 | 0.0039 | 0.0037 | 0.30 |
| Eu g | 0.2410 | 0.2598 | 0.2731 | 0.0036 | 0.0038 | 0.0039 | 0.0037 | 0.29 |

| T (K) | Mean U of O | Mean U of Cr | Mean U of Nb | Mean U of Eu |
| --- | --- | --- | --- | --- |
| 0 | 0.0029 | 0.0013 | 0.0010 | 0.0009 |
| 100 | 0.0033 | 0.0016 | 0.0014 | 0.0015 |
| 200 | 0.0043 | 0.0023 | 0.0022 | 0.0026 |
| 300 | 0.0057 | 0.0031 | 0.0032 | 0.0037 |
| 400 | 0.0071 | 0.0041 | 0.0042 | 0.0049 |
| 600 | 0.0102 | 0.0059 | 0.0062 | 0.0073 |
| 900 | 0.0150 | 0.0088 | 0.0092 | 0.0110 |

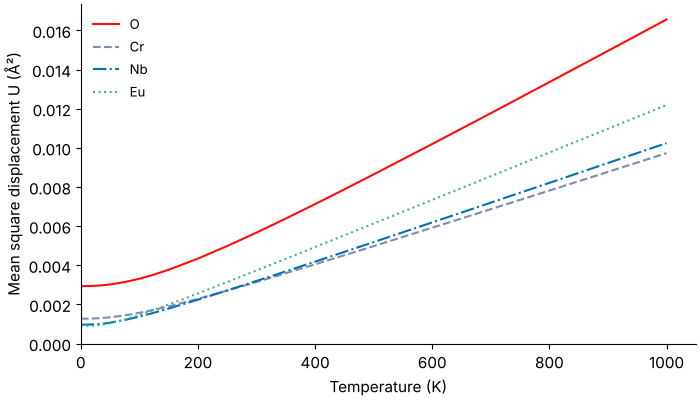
The harmonic mean square displacement along one direction in S1, averaged over directions and over each element's atoms. What remains at 0 K is zero-point motion.

### The strongest X-ray line, worked through

For 4 1 −1, d = 3.1179 Å, so 2θ = 28.61° and sin θ/λ = 0.1604 per Å. Each element's sum is over its atoms in the calculated cell of 48, and holds their phases and thermal factors.

| Element | f (electrons) | Sum, real part | Imaginary part |
| --- | --- | --- | --- |
| O | 6.30 | −0.642 | 0.000 |
| Cr | 19.65 | −1.572 | 0.000 |
| Nb | 34.33 | −6.542 | 0.000 |
| Eu | 54.51 | −5.674 | 0.000 |

Adding f times each sum gives |F| = 568.8 electrons. The line's strength is |F|² times the number of equivalent reflections, 4, times the Lorentz and polarisation factor (1 + cos²2θ)/(sin²θ·cos θ) = 29.9. Neutrons have the same form without the factor 1 + cos²2θ.

### Lines

From 2θ = 3.1° to 70°, 127 distinct reflections reach 1% of the strongest for X-rays or for neutrons. Reflections that overlap are listed apart.

| h k l | d (Å) | 2θ (°) | Equivalents | X-ray F (electrons) | X-ray strength (strongest = 100) | Neutron F (fm) | Neutron strength (strongest = 100) |
| --- | --- | --- | --- | --- | --- | --- | --- |
| 1 0 0 | 19.9125 | 4.43 | 2 | 43.3 | 12.9 | 2.3 | 0.8 |
| 2 0 0 | 9.9563 | 8.87 | 2 | 52.5 | 4.7 | 0.1 | 0.0 |
| 3 0 0 | 6.6375 | 13.33 | 2 | 71.4 | 3.8 | 1.0 | 0.0 |
| 0 1 0 | 5.5591 | 15.93 | 2 | 69.0 | 2.5 | 18.2 | 4.2 |
| 4 0 0 | 4.9781 | 17.80 | 2 | 81.0 | 2.7 | 17.0 | 2.9 |
| 0 1 1 | 3.8148 | 23.30 | 4 | 82.5 | 3.2 | 24.5 | 7.2 |
| 1 1 −1 | 3.7881 | 23.47 | 4 | 66.3 | 2.1 | 5.7 | 0.4 |
| 4 1 0 | 3.7085 | 23.98 | 4 | 158.6 | 11.3 | 37.9 | 16.3 |
| 1 1 1 | 3.7065 | 23.99 | 4 | 53.2 | 1.3 | 5.8 | 0.4 |
| 2 1 −1 | 3.6345 | 24.47 | 4 | 111.9 | 5.4 | 12.1 | 1.6 |
| 3 1 −1 | 3.3950 | 26.23 | 4 | 225.4 | 18.9 | 31.9 | 9.8 |
| 6 0 0 | 3.3188 | 26.84 | 2 | 89.4 | 1.4 | 5.5 | 0.1 |
| 5 1 0 | 3.2375 | 27.53 | 4 | 50.7 | 0.9 | 13.3 | 1.5 |
| 3 1 1 | 3.2263 | 27.63 | 4 | 73.6 | 1.8 | 3.8 | 0.1 |
| 4 1 −1 | 3.1179 | 28.61 | 4 | 568.8 | 100.0 | 96.6 | 75.7 |
| 4 1 1 | 2.9453 | 30.32 | 4 | 594.4 | 96.4 | 96.0 | 66.9 |
| 7 0 0 | 2.8446 | 31.42 | 2 | 188.5 | 4.5 | 6.5 | 0.1 |
| 0 2 0 | 2.7796 | 32.18 | 2 | 432.5 | 22.5 | 4.2 | 0.1 |
| 2 2 0 | 2.6772 | 33.44 | 4 | 68.2 | 1.0 | 5.9 | 0.2 |
| 0 0 2 | 2.6222 | 34.17 | 2 | 472.5 | 23.5 | 1.3 | 0.0 |
| 1 0 2 | 2.5729 | 34.84 | 2 | 157.1 | 2.5 | 5.4 | 0.1 |
| 3 2 0 | 2.5638 | 34.97 | 4 | 87.7 | 1.5 | 2.3 | 0.0 |
| 8 0 0 | 2.4891 | 36.06 | 2 | 388.2 | 14.1 | 69.2 | 12.6 |
| 0 2 1 | 2.4559 | 36.56 | 4 | 183.0 | 6.1 | 9.2 | 0.4 |
| 6 1 1 | 2.4338 | 36.90 | 4 | 77.8 | 1.1 | 20.9 | 2.2 |
| 4 2 0 | 2.4269 | 37.01 | 4 | 137.1 | 3.3 | 14.6 | 1.1 |
| 4 0 −2 | 2.4016 | 37.42 | 2 | 49.3 | 0.2 | 74.7 | 13.8 |
| 0 1 2 | 2.3716 | 37.91 | 4 | 4.9 | 0.0 | 27.2 | 3.6 |
| 1 1 2 | 2.3350 | 38.53 | 4 | 0.1 | 0.0 | 30.1 | 4.2 |
| 3 1 −2 | 2.2870 | 39.37 | 4 | 3.2 | 0.0 | 24.7 | 2.7 |
| 5 2 0 | 2.2793 | 39.50 | 4 | 60.0 | 0.6 | 15.0 | 1.0 |
| 5 0 −2 | 2.2764 | 39.56 | 2 | 49.6 | 0.2 | 42.3 | 4.0 |
| 2 1 2 | 2.2699 | 39.68 | 4 | 6.3 | 0.0 | 24.9 | 2.7 |
| 4 0 2 | 2.2462 | 40.11 | 2 | 186.1 | 2.6 | 98.7 | 21.2 |
| 4 2 −1 | 2.2364 | 40.29 | 4 | 34.6 | 0.2 | 104.2 | 46.8 |
| 7 1 1 | 2.2186 | 40.63 | 4 | 105.1 | 1.6 | 27.2 | 3.1 |
| 4 1 −2 | 2.2047 | 40.90 | 4 | 37.1 | 0.2 | 51.7 | 11.2 |
| 3 1 2 | 2.1832 | 41.32 | 4 | 14.5 | 0.0 | 16.3 | 1.1 |
| 4 2 1 | 2.1701 | 41.58 | 4 | 212.2 | 6.2 | 156.6 | 100.0 |
| 6 0 −2 | 2.1437 | 42.12 | 2 | 130.7 | 1.1 | 53.2 | 5.6 |
| 8 1 −1 | 2.1432 | 42.13 | 4 | 140.8 | 2.6 | 33.1 | 4.4 |
| 6 2 0 | 2.1309 | 42.38 | 4 | 115.1 | 1.7 | 34.2 | 4.6 |
| 5 2 −1 | 2.1268 | 42.47 | 4 | 12.2 | 0.0 | 29.7 | 3.5 |
| 4 1 2 | 2.0826 | 43.41 | 4 | 171.8 | 3.7 | 84.2 | 26.7 |
| 8 1 1 | 2.0305 | 44.59 | 4 | 96.6 | 1.1 | 4.7 | 0.1 |
| 6 2 −1 | 2.0110 | 45.05 | 4 | 5.2 | 0.0 | 17.8 | 1.1 |
| 7 0 −2 | 2.0109 | 45.05 | 2 | 402.0 | 9.2 | 132.8 | 31.2 |
| 6 1 −2 | 2.0001 | 45.30 | 4 | 61.4 | 0.4 | 27.5 | 2.6 |
| 7 2 0 | 1.9881 | 45.59 | 4 | 255.7 | 7.3 | 82.6 | 23.6 |
| 0 2 2 | 1.9074 | 47.64 | 4 | 472.3 | 22.4 | 134.0 | 57.8 |
| 7 1 −2 | 1.8910 | 48.08 | 4 | 93.3 | 0.9 | 55.6 | 9.8 |
| 1 2 2 | 1.8882 | 48.15 | 4 | 203.1 | 4.1 | 56.8 | 10.2 |
| 8 0 −2 | 1.8830 | 48.29 | 2 | 453.8 | 10.0 | 148.8 | 34.8 |
| 3 2 −2 | 1.8626 | 48.86 | 4 | 92.0 | 0.8 | 21.0 | 1.4 |
| 8 2 0 | 1.8543 | 49.09 | 4 | 467.9 | 20.6 | 148.6 | 67.5 |
| 2 2 2 | 1.8532 | 49.12 | 4 | 117.4 | 1.3 | 26.7 | 2.2 |
| 4 2 −2 | 1.8172 | 50.16 | 4 | 137.4 | 1.7 | 18.4 | 1.0 |
| 8 1 −2 | 1.7835 | 51.18 | 4 | 31.7 | 0.1 | 30.3 | 2.6 |
| 8 2 −1 | 1.7823 | 51.21 | 4 | 199.3 | 3.4 | 78.0 | 17.3 |
| 9 0 −2 | 1.7628 | 51.82 | 2 | 135.8 | 0.8 | 50.0 | 3.5 |
| 0 3 1 | 1.7472 | 52.32 | 4 | 192.8 | 3.0 | 61.2 | 10.3 |
| 4 2 2 | 1.7471 | 52.32 | 4 | 98.4 | 0.8 | 22.2 | 1.4 |
| 1 3 −1 | 1.7446 | 52.40 | 4 | 66.9 | 0.4 | 19.1 | 1.0 |
| 4 3 0 | 1.7366 | 52.66 | 4 | 267.1 | 5.7 | 61.7 | 10.4 |
| 1 3 1 | 1.7364 | 52.67 | 4 | 98.8 | 0.8 | 25.3 | 1.7 |
| 8 0 2 | 1.7364 | 52.67 | 2 | 587.9 | 13.8 | 199.9 | 54.4 |
| 2 3 −1 | 1.7288 | 52.92 | 4 | 112.8 | 1.0 | 31.1 | 2.6 |
| 10 1 1 | 1.7241 | 53.08 | 4 | 80.7 | 0.5 | 21.7 | 1.3 |
| 8 2 1 | 1.7160 | 53.35 | 4 | 254.9 | 5.1 | 117.0 | 36.5 |
| 2 3 1 | 1.7130 | 53.44 | 4 | 99.1 | 0.8 | 22.8 | 1.4 |
| 3 3 −1 | 1.7010 | 53.85 | 4 | 202.5 | 3.1 | 47.8 | 6.0 |
| 5 3 0 | 1.6801 | 54.58 | 4 | 68.8 | 0.3 | 26.3 | 1.8 |
| 3 3 1 | 1.6785 | 54.63 | 4 | 119.1 | 1.0 | 23.2 | 1.4 |
| 9 2 −1 | 1.6757 | 54.73 | 4 | 93.5 | 0.6 | 40.8 | 4.3 |
| 11 1 −1 | 1.6741 | 54.79 | 4 | 318.0 | 7.4 | 53.3 | 7.2 |
| 0 1 3 | 1.6676 | 55.02 | 4 | 148.2 | 1.6 | 48.1 | 5.9 |
| 2 1 −3 | 1.6658 | 55.09 | 4 | 115.5 | 1.0 | 37.5 | 3.6 |
| 4 3 −1 | 1.6627 | 55.20 | 4 | 321.1 | 7.4 | 59.7 | 9.0 |
| 12 0 0 | 1.6594 | 55.32 | 2 | 112.1 | 0.4 | 31.2 | 1.2 |
| 8 1 2 | 1.6574 | 55.39 | 4 | 74.7 | 0.4 | 55.0 | 7.6 |
| 10 0 −2 | 1.6516 | 55.60 | 2 | 78.1 | 0.2 | 38.2 | 1.8 |
| 3 1 −3 | 1.6477 | 55.74 | 4 | 324.3 | 7.4 | 93.4 | 21.7 |
| 4 3 1 | 1.6349 | 56.22 | 4 | 332.8 | 7.6 | 56.3 | 7.8 |
| 7 2 −2 | 1.6292 | 56.43 | 4 | 269.5 | 5.0 | 17.5 | 0.7 |
| 4 1 −3 | 1.6194 | 56.81 | 4 | 379.7 | 9.7 | 96.1 | 22.3 |
| 6 3 0 | 1.6179 | 56.86 | 4 | 55.0 | 0.2 | 28.7 | 2.0 |
| 9 2 1 | 1.6137 | 57.03 | 4 | 73.6 | 0.4 | 34.8 | 2.9 |
| 11 1 1 | 1.5993 | 57.58 | 4 | 210.5 | 2.9 | 44.5 | 4.7 |
| 5 1 −3 | 1.5824 | 58.26 | 4 | 87.0 | 0.5 | 22.5 | 1.2 |
| 10 2 −1 | 1.5763 | 58.51 | 4 | 82.4 | 0.4 | 37.3 | 3.2 |
| 9 1 2 | 1.5617 | 59.11 | 4 | 22.1 | 0.0 | 28.1 | 1.8 |
| 8 2 −2 | 1.5590 | 59.22 | 4 | 279.6 | 4.8 | 15.7 | 0.6 |
| 12 1 −1 | 1.5555 | 59.37 | 4 | 336.7 | 6.9 | 68.7 | 10.6 |
| 7 3 0 | 1.5527 | 59.49 | 4 | 66.8 | 0.3 | 40.3 | 3.7 |
| 4 1 3 | 1.5457 | 59.78 | 4 | 425.8 | 10.9 | 64.7 | 9.3 |
| 0 3 2 | 1.5133 | 61.20 | 4 | 111.8 | 0.7 | 59.7 | 7.7 |
| 1 3 2 | 1.5037 | 61.63 | 4 | 57.4 | 0.2 | 22.5 | 1.1 |
| 11 1 −2 | 1.4927 | 62.14 | 4 | 98.8 | 0.5 | 79.3 | 13.2 |
| 12 1 1 | 1.4899 | 62.27 | 4 | 417.7 | 9.6 | 91.8 | 17.7 |
| 7 1 −3 | 1.4897 | 62.27 | 4 | 8.0 | 0.0 | 42.7 | 3.8 |
| 8 3 0 | 1.4864 | 62.43 | 4 | 109.7 | 0.7 | 55.0 | 6.3 |
| 11 2 −1 | 1.4843 | 62.53 | 4 | 130.3 | 0.9 | 86.2 | 15.5 |
| 1 2 −3 | 1.4833 | 62.57 | 4 | 88.5 | 0.4 | 55.2 | 6.4 |
| 0 2 3 | 1.4798 | 62.74 | 4 | 205.1 | 2.3 | 118.6 | 29.2 |
| 2 2 −3 | 1.4785 | 62.80 | 4 | 93.9 | 0.5 | 55.7 | 6.4 |
| 10 1 2 | 1.4728 | 63.07 | 4 | 34.7 | 0.1 | 41.6 | 3.6 |
| 8 2 2 | 1.4727 | 63.08 | 4 | 366.2 | 7.2 | 30.7 | 1.9 |
| 4 3 −2 | 1.4671 | 63.34 | 4 | 203.3 | 2.2 | 56.2 | 6.5 |
| 3 2 −3 | 1.4658 | 63.40 | 4 | 123.1 | 0.8 | 72.6 | 10.8 |
| 12 0 −2 | 1.4565 | 63.86 | 2 | 152.5 | 0.6 | 65.4 | 4.3 |
| 13 1 −1 | 1.4513 | 64.11 | 4 | 111.8 | 0.6 | 30.4 | 1.9 |
| 8 3 −1 | 1.4485 | 64.25 | 4 | 99.7 | 0.5 | 41.5 | 3.5 |
| 4 3 2 | 1.4294 | 65.22 | 4 | 240.6 | 2.9 | 60.2 | 7.1 |
| 12 1 −2 | 1.4090 | 66.28 | 4 | 89.9 | 0.4 | 78.0 | 11.7 |
| 12 2 −1 | 1.3998 | 66.77 | 4 | 81.7 | 0.3 | 104.1 | 20.6 |
| 13 1 1 | 1.3933 | 67.13 | 4 | 81.5 | 0.3 | 29.8 | 1.7 |
| 11 1 2 | 1.3907 | 67.27 | 4 | 29.8 | 0.0 | 47.8 | 4.3 |
| 0 4 0 | 1.3898 | 67.32 | 2 | 177.0 | 0.7 | 42.4 | 1.7 |
| 1 4 0 | 1.3864 | 67.51 | 4 | 132.7 | 0.8 | 57.2 | 6.1 |
| 2 4 0 | 1.3764 | 68.06 | 4 | 114.7 | 0.6 | 43.7 | 3.5 |
| 13 0 −2 | 1.3719 | 68.32 | 2 | 71.8 | 0.1 | 42.9 | 1.7 |
| 3 4 0 | 1.3603 | 68.98 | 4 | 110.2 | 0.5 | 30.6 | 1.7 |
| 14 1 −1 | 1.3592 | 69.05 | 4 | 56.9 | 0.1 | 24.5 | 1.1 |
| 12 0 2 | 1.3535 | 69.38 | 2 | 0.0 | 0.0 | 115.5 | 12.0 |
| 12 2 1 | 1.3514 | 69.50 | 4 | 3.9 | 0.0 | 87.1 | 13.7 |
| 7 2 −3 | 1.3513 | 69.51 | 4 | 105.9 | 0.5 | 25.1 | 1.1 |
| 0 4 1 | 1.3434 | 69.97 | 4 | 265.4 | 3.0 | 89.0 | 14.1 |

## Limits

Texture, absorption, anomalous scattering and diffuse scattering are left out. The neutron pattern is the nuclei's alone, with no magnetic lines. Neutrons are strongly absorbed by natural Eu, and that absorption is left out. No separate long-range electric term is added to the phonons, so the splitting of longitudinal from transverse optical modes is missing at Γ and rough near it.


The cell of S1 is still the learned potential's, as DFT didn't relax it, so the peaks' shifts between the two cells are no test of
  either.